# Adsorption of small molecules: Ta5Sb4As5Se8N18, polymorph F1

The nominal charges in Ta5Sb4As5Se8N18 are Ta +5, Sb +5, As +5, Se -2 and N -3.

## Set-up

The slabs are cut from polymorph F1, in its state F1-1, as DFT relaxed it. Its indices are those of the surface energies.

The adsorption energy is E = E_both − E_slab − E_molecule, which is negative where the molecule binds. It bears on how the crystal takes to air, and on its use as a sensor or a catalyst.

The face is (001), on its best cut. It is the upper side of the (001) slab, whose other side differs and isn't searched. It is in a slab of 80 atoms whose surface cell is 7.13 by 11.62 Å at 98.8°, with one molecule in it. The sites are searched in PET-MAD, an open machine-learned potential trained on r²SCAN, with the D3 dispersion correction added. In each try the molecule is turned at random, lowered at a random place until it touches, and relaxed together with 16 of the slab's atoms. Those over 4 Å under the top are held. Water is also started split, as OH and H. A molecule counts as split if its own bonds have changed. After each try the molecule is taken away and the face relaxed again. If that lies over 0.05 eV under the clean face, the molecule has also set off a change of the face, and E_slab is the changed face's energy. A try doesn't count if it gains over 6 eV, if it only swaps an H with the slab, or if the molecule or a piece of it ends over 4.5 Å from the slab.

## The search

PET-MAD returned −613.8852 eV for the clean slab, and the following for the molecules alone.

| Molecule | Energy (eV) | Bonds (Å) |
| --- | --- | --- |
| H₂O | −15.3019 | O–H 0.96, O–H 0.96 |
| CO₂ | −24.7570 | C–O 1.16, C–O 1.16 |
| CO | −16.0395 | O–C 1.13 |
| NH₃ | −20.7768 | N–H 1.01, N–H 1.01, N–H 1.01 |

### H₂O

The contacts are the shortest distance from each of the molecule's elements to the slab, and name the molecule's atom first. The height is its mean above the face's outermost atom.

| Started | Ended | Energy (eV) | E_slab (eV) | Adsorption energy (eV) | Its bonds (Å) | Closest contacts (Å) | Height (Å) | Face's largest move (Å) | Counts |
| --- | --- | --- | --- | --- | --- | --- | --- | --- | --- |
| split | whole | −629.4285 | −613.8852 | −0.241 | O–H 0.96, O–H 0.96 | H–N 2.44, O–N 3.21 | −3.18 | 2.54 | yes, though still falling |
| whole | whole | −629.3812 | −613.8852 | −0.194 | O–H 0.96, O–H 0.96 | H–N 2.62, O–N 3.11 | −1.12 | 1.05 | yes |
| split | whole | −629.3763 | −613.8852 | −0.189 | O–H 0.96, O–H 0.96 | H–N 2.43, O–N 3.22 | −0.11 | 1.12 | yes |
| whole | whole | −629.3695 | −613.8852 | −0.182 | O–H 0.96, O–H 0.96 | H–N 2.69, O–N 3.21 | −0.99 | 0.74 | yes |
| whole | whole | −629.3631 | −613.8852 | −0.176 | O–H 0.96, O–H 0.96 | H–N 2.45, O–N 3.23 | 0.02 | 1.14 | yes |
| whole | whole | −629.3544 | −613.8852 | −0.167 | O–H 0.96, O–H 0.96 | H–N 2.65, O–N 3.03 | −0.90 | 0.94 | yes |
| split | whole | −629.3514 | −613.8852 | −0.164 | O–H 0.96, O–H 0.96 | H–N 2.59, O–N 3.06 | −1.26 | 0.84 | yes |
| whole | whole | −629.3489 | −613.8852 | −0.162 | O–H 0.96, O–H 0.96 | H–N 2.83, O–N 3.12 | −1.01 | 0.99 | yes |
| whole | whole | −629.3486 | −613.8852 | −0.161 | O–H 0.96, O–H 0.96 | H–N 2.76, O–N 3.07 | −0.82 | 0.51 | yes |
| split | whole | −629.3456 | −613.8852 | −0.158 | O–H 0.96, O–H 0.96 | H–N 2.68, O–N 3.22 | −0.99 | 0.89 | yes |
| whole | whole | −629.3280 | −613.8852 | −0.141 | O–H 0.96, O–H 0.96 | H–N 3.02, O–N 3.09 | −0.58 | 0.83 | yes |
| split | whole | −629.3255 | −613.8852 | −0.138 | O–H 0.96, O–H 0.96 | H–N 2.81, O–N 3.11 | 0.36 | 0.78 | yes |
| whole | whole | −629.3122 | −613.8852 | −0.125 | O–H 0.96, O–H 0.96 | H–N 2.66, O–N 3.31 | 1.56 | 1.02 | yes |
| whole | whole | −629.3472 | −613.9472 | −0.098 | O–H 0.96, O–H 0.96 | H–N 2.37, O–N 3.33 | 2.72 | 1.21 | yes, though still falling |
| whole | whole | −629.3388 | −613.9428 | −0.094 | O–H 0.96, O–H 0.96 | H–N 2.44, O–N 3.33 | 2.78 | 1.11 | yes, though still falling |
| whole | whole | −629.3348 | −613.9395 | −0.093 | O–H 0.96, O–H 0.96 | H–N 2.55, O–N 3.17 | 0.76 | 0.79 | yes |
| whole | whole | −629.3328 | −613.9519 | −0.079 | O–H 0.96, O–H 0.96 | H–N 2.83, O–N 3.25 | 1.33 | 1.00 | yes |
| whole | whole | −629.3159 | −613.9358 | −0.078 | O–H 0.96, O–H 0.96 | H–N 2.81, O–N 3.19 | 1.18 | 0.79 | yes |
| whole | whole | −629.2830 | −613.9401 | −0.041 | O–H 0.96, O–H 0.96 | H–N 2.77, O–N 3.29 | 2.48 | 0.76 | yes |
| split | whole | −629.2685 | −613.9376 | −0.029 | O–H 0.96, O–H 0.96 | H–N 2.85, O–N 3.38 | 0.20 | 0.97 | yes, though still falling |
| split | split | −626.5991 | −613.8852 | 2.588 | O–H 0.97 | H–N 1.02, O–N 1.39 | −0.64 | 0.89 | yes |
| split | split | −626.5957 | −613.8852 | 2.591 | O–H 0.98 | H–N 1.02, O–N 1.36 | −0.60 | 1.03 | yes |
| split | split | −626.5956 | −613.8852 | 2.592 | O–H 0.97 | H–N 1.02, O–N 1.39 | −2.45 | 2.00 | yes, though still falling |
| split | split | −626.5595 | −613.8852 | 2.628 | O–H 0.97 | H–N 1.04, O–N 1.41 | −1.81 | 0.86 | yes |
| split | split | −626.5949 | −613.9416 | 2.649 | O–H 0.97 | H–N 1.04, O–N 1.40 | −1.45 | 1.32 | yes, though still falling |
| split | split | −626.3736 | −613.8852 | 2.814 | O–H 0.98 | H–N 1.04, O–N 1.39 | −2.42 | 1.00 | yes |
| split | split | −625.6618 | −613.8852 | 3.525 | O–H 0.97 | H–N 1.03, O–N 1.62 | −1.28 | 0.83 | yes |
| split | split | −625.6287 | −613.9534 | 3.627 | O–H 0.97 | H–N 1.03, O–N 1.66 | −0.84 | 0.93 | yes |

### CO₂

| Started | Ended | Energy (eV) | E_slab (eV) | Adsorption energy (eV) | Its bonds (Å) | Closest contacts (Å) | Height (Å) | Face's largest move (Å) | Counts |
| --- | --- | --- | --- | --- | --- | --- | --- | --- | --- |
| whole | whole | −638.9752 | −613.8852 | −0.333 | C–O 1.16, C–O 1.16 | O–N 3.07, C–N 3.17 | −0.65 | 1.01 | yes |
| whole | whole | −638.9631 | −613.8852 | −0.321 | C–O 1.16, C–O 1.16 | O–N 3.13, C–N 3.24 | −0.60 | 0.53 | yes |
| whole | whole | −638.9555 | −613.8852 | −0.313 | C–O 1.16, C–O 1.16 | O–N 3.16, C–N 3.24 | 2.60 | 0.84 | yes |
| whole | whole | −639.0010 | −613.9358 | −0.308 | C–O 1.16, C–O 1.16 | C–N 3.22, O–N 3.24 | −0.89 | 1.26 | yes |
| whole | whole | −638.9835 | −613.9389 | −0.288 | C–O 1.16, C–O 1.16 | C–N 3.19, O–N 3.23 | −0.30 | 0.77 | yes |
| whole | whole | −638.9251 | −613.8852 | −0.283 | C–O 1.16, C–O 1.16 | O–N 3.14, C–N 3.24 | 1.35 | 0.78 | yes |
| whole | whole | −638.9805 | −613.9412 | −0.282 | C–O 1.16, C–O 1.16 | O–N 3.11, C–N 3.12 | 0.00 | 0.62 | yes |
| whole | whole | −638.9822 | −613.9451 | −0.280 | C–O 1.16, C–O 1.16 | C–N 3.12, O–N 3.15 | −0.75 | 1.37 | yes |
| whole | whole | −638.9169 | −613.8852 | −0.275 | C–O 1.16, C–O 1.16 | O–N 3.16, C–N 3.33 | 2.68 | 0.83 | yes |
| whole | whole | −638.9133 | −613.8852 | −0.271 | C–O 1.16, C–O 1.16 | O–N 3.11, C–N 3.20 | 2.32 | 0.82 | yes |
| whole | whole | −638.9056 | −613.8852 | −0.263 | C–O 1.16, C–O 1.16 | C–N 3.16, O–N 3.18 | 1.39 | 0.95 | yes |
| whole | whole | −638.9572 | −613.9408 | −0.259 | C–O 1.16, C–O 1.16 | C–N 3.10, O–N 3.27 | 2.39 | 0.92 | yes |
| whole | whole | −638.9445 | −613.9383 | −0.249 | C–O 1.16, C–O 1.16 | C–N 3.10, O–N 3.19 | 2.89 | 0.84 | yes |
| whole | whole | −638.9552 | −613.9519 | −0.246 | C–O 1.16, C–O 1.16 | O–N 3.12, C–N 3.22 | 2.54 | 0.88 | yes |

### CO

| Started | Ended | Energy (eV) | E_slab (eV) | Adsorption energy (eV) | Its bonds (Å) | Closest contacts (Å) | Height (Å) | Face's largest move (Å) | Counts |
| --- | --- | --- | --- | --- | --- | --- | --- | --- | --- |
| whole | whole | −630.1226 | −613.8852 | −0.198 | O–C 1.13 | C–N 3.61, O–N 3.62 | −0.62 | 1.46 | yes |
| whole | whole | −630.1193 | −613.8852 | −0.195 | O–C 1.13 | C–N 3.50, O–N 3.93 | 0.24 | 0.70 | yes |
| whole | whole | −630.1149 | −613.8852 | −0.190 | O–C 1.13 | C–N 3.51, O–N 3.76 | −0.02 | 1.04 | yes |
| whole | whole | −630.0992 | −613.8852 | −0.175 | O–C 1.13 | C–N 3.47, O–N 3.77 | −0.54 | 0.85 | yes |
| whole | whole | −630.0930 | −613.8852 | −0.168 | O–C 1.13 | O–N 3.36, C–N 3.41 | −0.63 | 0.96 | yes |
| whole | whole | −630.0656 | −613.8852 | −0.141 | O–C 1.13 | C–N 3.49, O–N 3.81 | 1.80 | 0.82 | yes |
| whole | whole | −630.0631 | −613.8852 | −0.138 | O–C 1.13 | C–N 3.46, O–N 3.73 | 2.75 | 0.95 | yes |
| whole | whole | −630.1187 | −613.9438 | −0.135 | O–C 1.13 | C–N 3.81, O–N 4.14 | 2.35 | 0.85 | yes |
| whole | whole | −630.1015 | −613.9436 | −0.118 | O–C 1.13 | C–N 3.82, O–N 4.31 | 3.05 | 0.91 | yes |
| whole | whole | −630.0400 | −613.8852 | −0.115 | O–C 1.13 | C–N 3.48, O–N 3.59 | 1.55 | 0.55 | yes |
| whole | whole | −630.0910 | −613.9412 | −0.110 | O–C 1.13 | O–N 3.53, C–N 3.58 | 1.62 | 0.96 | yes |
| whole | whole | −630.0846 | −613.9417 | −0.103 | O–C 1.13 | C–N 3.62, O–N 4.25 | −0.04 | 0.88 | yes |
| whole | whole | −630.0812 | −613.9387 | −0.103 | O–C 1.13 | C–N 3.41, O–N 3.56 | 2.12 | 0.87 | yes |
| whole | whole | −630.0210 | −613.9431 | −0.038 | O–C 1.13 | O–N 3.35, C–N 3.45 | 2.33 | 0.90 | yes |

### NH₃

| Started | Ended | Energy (eV) | E_slab (eV) | Adsorption energy (eV) | Its bonds (Å) | Closest contacts (Å) | Height (Å) | Face's largest move (Å) | Counts |
| --- | --- | --- | --- | --- | --- | --- | --- | --- | --- |
| whole | whole | −634.8375 | −613.8852 | −0.176 | N–H 1.01, N–H 1.01, N–H 1.01 | H–N 3.32, N–N 3.53 | −0.63 | 1.52 | yes |
| whole | whole | −634.8230 | −613.8852 | −0.161 | N–H 1.01, N–H 1.01, N–H 1.01 | H–N 3.13, N–N 3.34 | −0.71 | 1.13 | yes |
| whole | whole | −634.8180 | −613.8852 | −0.156 | N–H 1.01, N–H 1.01, N–H 1.01 | H–N 3.10, N–N 3.33 | 0.71 | 0.98 | yes |
| whole | whole | −634.7951 | −613.8852 | −0.133 | N–H 1.01, N–H 1.01, N–H 1.01 | H–N 3.25, N–N 3.27 | −0.56 | 0.93 | yes |
| whole | whole | −634.7939 | −613.8852 | −0.132 | N–H 1.01, N–H 1.01, N–H 1.01 | H–N 2.99, N–N 3.35 | 1.41 | 0.78 | yes |
| whole | whole | −634.8323 | −613.9381 | −0.117 | N–H 1.01, N–H 1.01, N–H 1.01 | H–N 2.97, N–N 3.35 | −0.28 | 1.23 | yes |
| whole | whole | −634.7777 | −613.8852 | −0.116 | N–H 1.01, N–H 1.01, N–H 1.01 | H–N 3.18, N–N 3.52 | 2.58 | 0.96 | yes |
| whole | whole | −634.8248 | −613.9367 | −0.111 | N–H 1.01, N–H 1.01, N–H 1.01 | H–N 2.74, N–N 3.38 | −0.61 | 1.39 | yes |
| whole | whole | −634.7653 | −613.8852 | −0.103 | N–H 1.01, N–H 1.01, N–H 1.01 | N–N 3.25, H–N 3.30 | 1.64 | 1.04 | yes |
| whole | whole | −634.7575 | −613.8852 | −0.096 | N–H 1.01, N–H 1.01, N–H 1.01 | H–N 3.32, N–N 3.35 | 2.56 | 1.12 | yes |
| whole | whole | −634.8069 | −613.9450 | −0.085 | N–H 1.01, N–H 1.01, N–H 1.01 | H–N 2.87, N–N 3.43 | −0.76 | 1.15 | yes |
| whole | whole | −634.7377 | −613.8852 | −0.076 | N–H 1.01, N–H 1.01, N–H 1.01 | N–N 3.25, H–N 3.30 | 1.76 | 1.00 | yes |
| whole | whole | −634.7832 | −613.9402 | −0.066 | N–H 1.01, N–H 1.01, N–H 1.01 | H–N 3.11, N–N 3.48 | 2.58 | 1.04 | yes |
| whole | whole | −634.7514 | −613.9423 | −0.032 | N–H 1.01, N–H 1.01, N–H 1.01 | H–N 3.25, N–N 3.36 | 1.92 | 1.11 | yes |

For the most strongly bound try, CO₂, E = −638.9752 − (−613.8852) − (−24.7570) = −0.333 eV. The whole search took 8 minutes on a machine with 60 CPU cores.

## The check in DFT

These lowest tries are run as they are in r²SCAN+rVV10, with a dipole correction, a 600 eV cutoff and a 6×4×1 mesh. Forces remain, since DFT relaxes nothing here and the held atoms never moved. For the clean slab VASP printed:

```
       N       E                     dE             d eps       ncg     rms          rms(c)
DAV:   1    -0.143211036410E+04   -0.14321E+04   -0.30145E+01 20280   0.160E+01    0.124E+02
DAV:   2    -0.143046677064E+04    0.16436E+01   -0.66045E+00 21300   0.122E+01    0.628E+01
DAV:   3    -0.143097734596E+04   -0.51058E+00   -0.43156E+00 22530   0.851E+00    0.148E+01
DAV:   4    -0.143061790212E+04    0.35944E+00   -0.39026E+00 22230   0.922E+00    0.433E+00
DAV:   5    -0.143058542191E+04    0.32480E-01   -0.65002E-01 22350   0.339E+00    0.238E+00
DAV:   6    -0.143058567291E+04   -0.25100E-03   -0.14730E-01 22455   0.139E+00    0.121E+00
DAV:   7    -0.143058910958E+04   -0.34367E-02   -0.43580E-02 22635   0.592E-01    0.579E-01
DAV:   8    -0.143058982759E+04   -0.71800E-03   -0.74862E-03 20175   0.242E-01    0.298E-01
DAV:   9    -0.143059011166E+04   -0.28407E-03   -0.13741E-03 17625   0.183E-01    0.125E-01
DAV:  10    -0.143059047746E+04   -0.36580E-03   -0.92006E-04 15795   0.119E-01    0.136E-01
DAV:  11    -0.143059058630E+04   -0.10884E-03   -0.15660E-04 10185   0.911E-02    0.804E-02
DAV:  12    -0.143059067415E+04   -0.87846E-04   -0.64409E-05  9660   0.863E-02    0.207E-02
DAV:  13    -0.143059074442E+04   -0.70266E-04   -0.56856E-05  9705   0.789E-02
   1 F= -.14305907E+04 E0= -.14305823E+04  d E =-.169698E-01

  FREE ENERGIE OF THE ION-ELECTRON SYSTEM (eV)
  ---------------------------------------------------
  free  energy   TOTEN  =     -1430.59074442 eV

  energy  without entropy=    -1430.57377460  energy(sigma->0) =    -1430.58225951

 dipolmoment           0.000000      0.000000     -0.234571 electrons x Angstroem
```

With CO₂:

```
       N       E                     dE             d eps       ncg     rms          rms(c)
DAV:   1    -0.145710911390E+04   -0.14571E+04   -0.27231E+01 19605   0.158E+01    0.121E+02
DAV:   2    -0.145586597069E+04    0.12431E+01   -0.44898E+00 22155   0.113E+01    0.639E+01
DAV:   3    -0.145616930444E+04   -0.30333E+00   -0.21030E+00 22650   0.697E+00    0.123E+01
DAV:   4    -0.145594809619E+04    0.22121E+00   -0.82716E-01 23130   0.552E+00    0.311E+00
DAV:   5    -0.145594689150E+04    0.12047E-02   -0.27502E-01 23505   0.203E+00    0.170E+00
DAV:   6    -0.145594674087E+04    0.15063E-03   -0.68344E-02 22920   0.919E-01    0.928E-01
DAV:   7    -0.145594810585E+04   -0.13650E-02   -0.16236E-02 22605   0.349E-01    0.242E-01
DAV:   8    -0.145594836098E+04   -0.25513E-03   -0.27030E-03 21030   0.185E-01    0.118E-01
DAV:   9    -0.145594853783E+04   -0.17685E-03   -0.72557E-04 18480   0.103E-01    0.862E-02
DAV:  10    -0.145594867514E+04   -0.13731E-03   -0.13862E-04 10740   0.114E-01    0.216E-02
DAV:  11    -0.145594872557E+04   -0.50431E-04   -0.47963E-05  9930   0.896E-02
   1 F= -.14559487E+04 E0= -.14559402E+04  d E =-.169636E-01

  FREE ENERGIE OF THE ION-ELECTRON SYSTEM (eV)
  ---------------------------------------------------
  free  energy   TOTEN  =     -1455.94872557 eV

  energy  without entropy=    -1455.93176198  energy(sigma->0) =    -1455.94024378

 dipolmoment           0.000000      0.000000     -0.239659 electrons x Angstroem

 POSITION                                       TOTAL-FORCE (eV/Angst)
 -----------------------------------------------------------------------------------
      0.47938     10.64066     28.14069         0.055848      0.006119     -0.011890
      1.30032      4.90745     10.25607        -0.069396     -0.023283     -0.094905
      3.07480      3.11998     10.44321         0.147812     -0.017937     -0.012722
      1.29933      1.42605     10.62755        -0.078148     -0.125967     -0.134173
      1.30694     10.92118     10.83568        -0.001831     -0.006857     -0.064851
      1.15796      7.51678     21.74534        -0.038584     -0.035783     -0.031757
      3.07414      0.16469     22.05528         0.000685      0.016777      0.005313
      3.12309      1.26167     22.06573        -0.003656     -0.002451     -0.003423
      1.58526      8.04124     22.60920         0.054553      0.041652      0.022571
      1.12441      4.22065     22.60068         0.057553     -0.017280     -0.083146
      0.70251      4.44704     23.58732        -0.052918      0.017828      0.106731
     -0.54795     10.64009     24.43630        -0.362488      0.651020     -0.236749
     -0.03856      9.73428     24.77127         0.372674     -0.667544      0.240303
      2.54936      2.02116     25.22044        -0.250005      0.413768     -0.717024
      1.95648      7.06120     25.78033         0.106296     -0.401004     -0.624792
      2.88935      1.52602     26.13199         0.240229     -0.403474      0.712049
      1.85261      7.62093     26.71263        -0.092910      0.382747      0.621262
      0.52775      4.73615     27.84488         0.024641      0.348933     -0.628448
      0.46176      4.19781     28.79318        -0.017311     -0.364261      0.632797
      4.86295      4.90745     10.25607        -0.069258     -0.023324     -0.094931
      6.63743      3.11998     10.44321         0.147819     -0.017804     -0.012765
      4.86196      1.42605     10.62755        -0.078165     -0.126114     -0.134037
      4.86957     10.92118     10.83568        -0.001848     -0.006706     -0.064765
      4.72059      7.51678     21.74534        -0.032470     -0.036651     -0.033235
      6.63676      0.16469     22.05528        -0.019026      0.032699      0.000382
      6.68572      1.26167     22.06573        -0.007469     -0.016546     -0.016417
      5.14789      8.04124     22.60920         0.026433      0.041789      0.023751
      4.68704      4.22065     22.60068         0.058113     -0.025228     -0.097212
      4.26514      4.44704     23.58732        -0.044227      0.018990      0.125758
      3.01334     10.72845     24.60730        -0.371396      0.613715     -0.221656
      3.54635      9.83869     24.94979         0.386845     -0.625044      0.239793
      6.36287      1.93542     25.26035         0.096144     -0.161043     -0.770757
      5.65219      6.89184     25.69771         0.162040     -0.298576     -0.716983
      6.21914      2.17804     26.31549        -0.104011      0.169178      0.774227
      5.41918      7.29581     26.68541        -0.158273      0.301847      0.694972
      3.82135      4.35939     27.46945        -0.311293     -0.215169     -0.686104
      4.26668      4.67249     28.41624         0.307202      0.218647      0.691503
      1.53337     10.62820     28.62281         0.107591     -0.003349      0.056624
     -0.57441     10.65585     27.65369        -0.149632      0.004435     -0.035389
     -0.47614      9.43927     12.83278        -0.006593     -0.007770      0.038287
     -0.47943      8.30844     15.02333         0.003189     -0.044207      0.014853
      1.30232      9.75999     15.94485         0.006675      0.031344     -0.018659
      1.28654      2.76832     19.18016        -0.002604     -0.019501     -0.126441
     -0.49550      4.43324     19.33583         0.001407      0.015658      0.000523
      3.08649      9.43927     12.83278        -0.006482     -0.007923      0.038255
      3.08320      8.30844     15.02333         0.002660     -0.044882      0.014742
      4.86495      9.75999     15.94485         0.006797      0.032334     -0.018445
      4.84917      2.76832     19.18016        -0.003527     -0.018323     -0.127734
      3.06712      4.43324     19.33583         0.001440      0.015354     -0.000844
     -0.48803      3.53064      7.44451        -0.018919      0.111579      0.054662
      1.31144      9.57302      8.27580        -0.022834     -0.056040      0.182286
     -0.47853      7.27522      9.72938         0.001436      0.052160      0.059803
      1.30360      6.68217     12.61693         0.010338      0.000266     -0.089591
     -0.49126      3.43375     13.30929        -0.023849     -0.015752     -0.148588
      1.29334      0.31040     13.43476         0.017011      0.002715      0.082416
     -0.49287      5.55010     17.17835         0.000796      0.036951     -0.006180
     -0.47702     10.24079     19.27237         0.001776      0.028887     -0.059136
      3.07460      3.53064      7.44451        -0.018888      0.111621      0.054585
      4.87407      9.57302      8.27580        -0.022884     -0.056042      0.182301
      3.08410      7.27522      9.72938         0.001307      0.052052      0.059812
      4.86623      6.68217     12.61693         0.010240      0.000303     -0.089703
      3.07137      3.43375     13.30929        -0.023891     -0.015878     -0.148672
      4.85597      0.31040     13.43476         0.017046      0.002787      0.082405
      3.06976      5.55010     17.17835         0.001280      0.037518     -0.006373
      3.08561     10.24079     19.27237         0.000929      0.028447     -0.060757
      3.07328      0.84506      7.50390         0.014061     -0.041099     -0.374395
      1.28786      4.45179     15.35868         0.000429     -0.081933      0.234403
      1.28761      1.87032     16.68593        -0.000751      0.084851      0.035215
      1.30457      8.62088     18.37856        -0.002196     -0.024576      0.027521
      6.63591      0.84506      7.50390         0.013889     -0.040896     -0.374374
      4.85049      4.45179     15.35868         0.000466     -0.081841      0.234553
      4.85024      1.87032     16.68593        -0.000722      0.083773      0.035664
      4.86720      8.62088     18.37856        -0.002819     -0.024363      0.028704
      1.29915      3.11481      9.44964        -0.067687      0.309675      0.169857
     -0.47157     11.11553      9.60388        -0.020360     -0.222156      0.161095
      1.30381      8.84341     10.88198         0.016139     -0.092714     -0.180797
     -0.48364      5.11897     11.16318         0.031875     -0.111651      0.056073
      3.07806      1.31560     11.58194         0.042893      0.213705      0.178245
      4.86178      3.11481      9.44964        -0.067753      0.309675      0.169742
      3.09106     11.11553      9.60388        -0.020279     -0.222048      0.161078
      4.86644      8.84341     10.88198         0.016100     -0.092776     -0.180704
      3.07899      5.11897     11.16318         0.031768     -0.111640      0.056236
      6.64069      1.31560     11.58194         0.042933      0.213606      0.178173
 -----------------------------------------------------------------------------------
    total drift:                               -0.105602      0.025852     -0.040177
```

For CO₂ alone:

```
  FREE ENERGIE OF THE ION-ELECTRON SYSTEM (eV)
  ---------------------------------------------------
  free  energy   TOTEN  =       -25.19075556 eV

  energy  without entropy=      -25.19075556  energy(sigma->0) =      -25.19075556
```

So E = −1455.9402 − (−1430.5823) − (−25.1908) = −0.167 eV, against PET-MAD's −0.333. The largest force on the molecule's atoms is 0.15 eV/Å.

With H₂O:

```
       N       E                     dE             d eps       ncg     rms          rms(c)
DAV:   1    -0.144606763182E+04   -0.14461E+04   -0.21585E+01 17985   0.169E+01    0.103E+02
DAV:   2    -0.144590024632E+04    0.16739E+00   -0.17884E+00 21975   0.738E+00    0.692E+01
DAV:   3    -0.144605726312E+04   -0.15702E+00   -0.11991E+00 22665   0.501E+00    0.791E+00
DAV:   4    -0.144592697239E+04    0.13029E+00   -0.49814E-01 22230   0.441E+00    0.945E-01
DAV:   5    -0.144592685181E+04    0.12058E-03   -0.18399E-01 22680   0.155E+00    0.181E+00
DAV:   6    -0.144592876630E+04   -0.19145E-02   -0.42953E-02 20340   0.612E-01    0.487E-01
DAV:   7    -0.144592911142E+04   -0.34512E-03   -0.10221E-02 21675   0.335E-01    0.239E-01
DAV:   8    -0.144592961763E+04   -0.50622E-03   -0.32105E-03 19005   0.168E-01    0.331E-01
DAV:   9    -0.144592960710E+04    0.10532E-04   -0.11038E-03 15195   0.131E-01    0.123E-01
DAV:  10    -0.144592976164E+04   -0.15453E-03   -0.52709E-04 14085   0.920E-02    0.336E-02
DAV:  11    -0.144592982482E+04   -0.63182E-04   -0.59990E-05  9840   0.679E-02
   1 F= -.14459298E+04 E0= -.14459213E+04  d E =-.169681E-01

  FREE ENERGIE OF THE ION-ELECTRON SYSTEM (eV)
  ---------------------------------------------------
  free  energy   TOTEN  =     -1445.92982482 eV

  energy  without entropy=    -1445.91285669  energy(sigma->0) =    -1445.92134075

 dipolmoment           0.000000      0.000000     -0.353178 electrons x Angstroem

 POSITION                                       TOTAL-FORCE (eV/Angst)
 -----------------------------------------------------------------------------------
      6.77290      1.71839     25.55977         0.025881      0.022922     -0.029305
      6.41308      3.15488     25.21959         0.029217     -0.022114     -0.037699
      1.30032      4.90745     10.25607        -0.069076     -0.022300     -0.095062
      3.07480      3.11998     10.44321         0.147969     -0.017621     -0.011657
      1.29933      1.42605     10.62755        -0.078014     -0.127249     -0.135200
      1.30694     10.92118     10.83568        -0.001729     -0.008518     -0.067091
      1.15796      7.51678     21.74534        -0.026446     -0.034870     -0.034168
      3.07414      0.16469     22.05528        -0.006606      0.022303      0.011504
      3.12309      1.26167     22.06573        -0.008310     -0.008847      0.011490
      1.58526      8.04124     22.60920         0.017931      0.070365      0.032869
      1.12441      4.22065     22.60068         0.051070      0.007561     -0.060123
      0.70251      4.44704     23.58732        -0.046813     -0.020304      0.078440
     -0.45069     10.46993     24.59218        -0.306202      0.452822     -0.417486
      0.05308      9.78268     25.27618         0.331479     -0.457928      0.405361
      2.61797      2.09928     25.30442        -0.310898      0.447786     -0.592057
      2.32028      6.68506     25.39084         0.263734     -0.143476     -0.698150
      3.01633      1.48732     26.11647         0.315376     -0.450699      0.578100
      1.96326      6.89256     26.40218        -0.232284      0.144833      0.710256
      0.79643      3.71562     27.74327         0.235543     -0.522082     -0.354479
      0.37078      4.57166     28.27293        -0.255708      0.524991      0.344345
      4.86295      4.90745     10.25607        -0.069188     -0.022239     -0.095044
      6.63743      3.11998     10.44321         0.147941     -0.017588     -0.011869
      4.86196      1.42605     10.62755        -0.078079     -0.127259     -0.135167
      4.86957     10.92118     10.83568        -0.001740     -0.008718     -0.067277
      4.72059      7.51678     21.74534        -0.026676     -0.024944     -0.028160
      6.63676      0.16469     22.05528        -0.008077      0.021762      0.028258
      6.68572      1.26167     22.06573         0.002453     -0.000708      0.001450
      5.14789      8.04124     22.60920         0.019557      0.044508      0.050016
      4.68704      4.22065     22.60068         0.055869     -0.026774     -0.096335
      4.26514      4.44704     23.58732        -0.042112      0.010463      0.116683
      3.07995     10.65273     24.57181        -0.341217      0.393724     -0.446105
      3.62922     10.03890     25.28998         0.342095     -0.406556      0.459542
      0.03159      0.35270     27.55106         0.362085      0.001455     -0.606834
      5.76777      6.72160     25.62073         0.117038     -0.320333     -0.660351
      6.55961      0.39206     28.46478        -0.380176      0.005639      0.615964
      5.62950      7.17124     26.60670        -0.110947      0.316025      0.654859
      4.22649      4.34458     27.70076         0.083305      0.417018     -0.507890
      4.07787      3.62113     28.50625        -0.076867     -0.435538      0.498312
      6.05838      2.26095     25.21312        -0.040236      0.002278      0.057188
     -0.47614      9.43927     12.83278        -0.006385     -0.007465      0.041987
     -0.47943      8.30844     15.02333         0.003159     -0.040383      0.014027
      1.30232      9.75999     15.94485         0.006941      0.029011     -0.018444
      1.28654      2.76832     19.18016        -0.002510     -0.017887     -0.126803
     -0.49550      4.43324     19.33583         0.000904      0.010628     -0.005338
      3.08649      9.43927     12.83278        -0.006320     -0.007429      0.041855
      3.08320      8.30844     15.02333         0.002974     -0.040202      0.013606
      4.86495      9.75999     15.94485         0.006889      0.029405     -0.018245
      4.84917      2.76832     19.18016        -0.003225     -0.018419     -0.123634
      3.06712      4.43324     19.33583         0.002541      0.012822     -0.006749
     -0.48803      3.53064      7.44451        -0.018726      0.112250      0.055267
      1.31144      9.57302      8.27580        -0.022587     -0.056042      0.184686
     -0.47853      7.27522      9.72938         0.001484      0.054922      0.060564
      1.30360      6.68217     12.61693         0.010444      0.002399     -0.089276
     -0.49126      3.43375     13.30929        -0.023810     -0.013428     -0.145979
      1.29334      0.31040     13.43476         0.017192      0.000501      0.083509
     -0.49287      5.55010     17.17835         0.001551      0.039679     -0.003847
     -0.47702     10.24079     19.27237         0.002154      0.024344     -0.059038
      3.07460      3.53064      7.44451        -0.018721      0.112285      0.055201
      4.87407      9.57302      8.27580        -0.022641     -0.056090      0.184747
      3.08410      7.27522      9.72938         0.001586      0.054910      0.060674
      4.86623      6.68217     12.61693         0.010398      0.002290     -0.089218
      3.07137      3.43375     13.30929        -0.023720     -0.012984     -0.145585
      4.85597      0.31040     13.43476         0.017194      0.000086      0.083420
      3.06976      5.55010     17.17835         0.000875      0.039677     -0.004576
      3.08561     10.24079     19.27237         0.000967      0.024163     -0.059171
      3.07328      0.84506      7.50390         0.014013     -0.038784     -0.381138
      1.28786      4.45179     15.35868         0.000775     -0.072199      0.227097
      1.28761      1.87032     16.68593        -0.000667      0.072758      0.022069
      1.30457      8.62088     18.37856        -0.002071     -0.032375      0.032285
      6.63591      0.84506      7.50390         0.014167     -0.039008     -0.381745
      4.85049      4.45179     15.35868         0.000520     -0.073268      0.226799
      4.85024      1.87032     16.68593        -0.000385      0.075008      0.023240
      4.86720      8.62088     18.37856        -0.002583     -0.032417      0.034077
      1.29915      3.11481      9.44964        -0.067667      0.305860      0.167158
     -0.47157     11.11553      9.60388        -0.020221     -0.224546      0.159404
      1.30381      8.84341     10.88198         0.016284     -0.095475     -0.188224
     -0.48364      5.11897     11.16318         0.031883     -0.107594      0.058894
      3.07806      1.31560     11.58194         0.043093      0.212226      0.175898
      4.86178      3.11481      9.44964        -0.067660      0.305893      0.167411
      3.09106     11.11553      9.60388        -0.020360     -0.224303      0.159590
      4.86644      8.84341     10.88198         0.016095     -0.095479     -0.188228
      3.07899      5.11897     11.16318         0.032033     -0.107539      0.058697
      6.64069      1.31560     11.58194         0.042998      0.212409      0.175948
 -----------------------------------------------------------------------------------
    total drift:                               -0.118782     -0.035128     -0.202738
```

For H₂O alone:

```
  FREE ENERGIE OF THE ION-ELECTRON SYSTEM (eV)
  ---------------------------------------------------
  free  energy   TOTEN  =       -15.06444121 eV

  energy  without entropy=      -15.06444121  energy(sigma->0) =      -15.06444121
```

So E = −1445.9213 − (−1430.5823) − (−15.0644) = −0.275 eV, against PET-MAD's −0.241. The largest force on the molecule's atoms is 0.07 eV/Å.

With CO:

```
       N       E                     dE             d eps       ncg     rms          rms(c)
DAV:   1    -0.144702624765E+04   -0.14470E+04   -0.21688E+01 18480   0.170E+01    0.105E+02
DAV:   2    -0.144689628448E+04    0.12996E+00   -0.15062E+00 22065   0.680E+00    0.681E+01
DAV:   3    -0.144699671412E+04   -0.10043E+00   -0.86317E-01 22485   0.449E+00    0.258E+00
DAV:   4    -0.144692268123E+04    0.74033E-01   -0.32477E-01 22200   0.355E+00    0.843E-01
DAV:   5    -0.144692052596E+04    0.21553E-02   -0.11056E-01 22590   0.130E+00    0.144E+00
DAV:   6    -0.144692237663E+04   -0.18507E-02   -0.30113E-02 20385   0.495E-01    0.298E-01
DAV:   7    -0.144692290321E+04   -0.52658E-03   -0.67744E-03 21495   0.275E-01    0.200E-01
DAV:   8    -0.144692323067E+04   -0.32746E-03   -0.17478E-03 18225   0.142E-01    0.191E-01
DAV:   9    -0.144692331856E+04   -0.87889E-04   -0.66633E-04 14190   0.104E-01    0.795E-02
DAV:  10    -0.144692340753E+04   -0.88967E-04   -0.15351E-04 10395   0.849E-02    0.205E-02
DAV:  11    -0.144692348413E+04   -0.76598E-04   -0.59162E-05  9540   0.864E-02
   1 F= -.14469235E+04 E0= -.14469150E+04  d E =-.169692E-01

  FREE ENERGIE OF THE ION-ELECTRON SYSTEM (eV)
  ---------------------------------------------------
  free  energy   TOTEN  =     -1446.92348413 eV

  energy  without entropy=    -1446.90651492  energy(sigma->0) =    -1446.91499953

 dipolmoment           0.000000      0.000000     -0.260885 electrons x Angstroem

 POSITION                                       TOTAL-FORCE (eV/Angst)
 -----------------------------------------------------------------------------------
      2.18833     11.19221     28.02661        -0.060407      0.026247     -0.047207
      1.30032      4.90745     10.25607        -0.069098     -0.021997     -0.097095
      3.07480      3.11998     10.44321         0.148048     -0.017914     -0.010822
      1.29933      1.42605     10.62755        -0.078084     -0.126626     -0.135252
      1.30694     10.92118     10.83568        -0.001744     -0.009009     -0.067508
      1.15796      7.51678     21.74534        -0.033308     -0.035734     -0.031103
      3.07414      0.16469     22.05528        -0.009457      0.019652      0.030971
      3.12309      1.26167     22.06573        -0.003627     -0.017742     -0.017973
      1.58526      8.04124     22.60920         0.034741      0.050035      0.026276
      1.12441      4.22065     22.60068         0.060627     -0.016376     -0.098176
      0.70251      4.44704     23.58732        -0.065639      0.002481      0.114150
     -0.56593     10.75675     24.83719        -0.401733      0.630949     -0.106320
      0.01563      9.84361     24.98248         0.405785     -0.629321      0.100273
      2.69867      2.07074     25.18404         0.260132     -0.303933     -0.696901
      2.30038      6.59977     25.45066         0.046159     -0.258411     -0.718788
      2.34385      2.47878     26.13281        -0.260453      0.305488      0.700220
      2.22801      6.95914     26.47952        -0.036328      0.260745      0.726502
      0.39488      4.54084     27.91055        -0.080764      0.352735     -0.631334
      0.52381      4.00085     28.85134         0.070914     -0.354828      0.635922
      4.86295      4.90745     10.25607        -0.069144     -0.021983     -0.097085
      6.63743      3.11998     10.44321         0.148074     -0.018029     -0.010856
      4.86196      1.42605     10.62755        -0.078105     -0.126642     -0.135278
      4.86957     10.92118     10.83568        -0.001704     -0.008992     -0.067541
      4.72059      7.51678     21.74534        -0.031326     -0.036757     -0.027368
      6.63676      0.16469     22.05528         0.006102      0.012810      0.034372
      6.68572      1.26167     22.06573        -0.002155     -0.009170     -0.005584
      5.14789      8.04124     22.60920         0.034640      0.060345      0.024181
      4.68704      4.22065     22.60068         0.062586     -0.007592     -0.096851
      4.26514      4.44704     23.58732        -0.062000     -0.008958      0.095563
      3.08859     10.58056     24.56806        -0.309668      0.598180     -0.296086
      3.54185      9.69294     25.01546         0.316144     -0.604239      0.304028
      5.98003      2.04915     25.21531        -0.113251      0.091386     -0.777749
      5.70517      6.69382     25.47942        -0.193227     -0.323569     -0.681024
      6.17800      1.96099     26.28587         0.116781     -0.075434      0.784506
      6.01688      7.13571     26.42821         0.191277      0.325185      0.692905
      4.12024      4.57621     27.85896         0.184424      0.226180     -0.687124
      3.86733      4.22420     28.86168        -0.151679     -0.236808      0.685478
      3.16525     10.83409     28.45830         0.059263     -0.028478      0.030017
     -0.47614      9.43927     12.83278        -0.006346     -0.007251      0.041508
     -0.47943      8.30844     15.02333         0.003003     -0.043430      0.013097
      1.30232      9.75999     15.94485         0.006859      0.031791     -0.018602
      1.28654      2.76832     19.18016        -0.003083     -0.018745     -0.127709
     -0.49550      4.43324     19.33583         0.001149      0.016470      0.001085
      3.08649      9.43927     12.83278        -0.006433     -0.007243      0.041380
      3.08320      8.30844     15.02333         0.003145     -0.043502      0.013134
      4.86495      9.75999     15.94485         0.006856      0.032067     -0.018551
      4.84917      2.76832     19.18016        -0.002768     -0.019465     -0.126433
      3.06712      4.43324     19.33583         0.002070      0.016882      0.001884
     -0.48803      3.53064      7.44451        -0.018751      0.113244      0.053652
      1.31144      9.57302      8.27580        -0.022730     -0.057696      0.183608
     -0.47853      7.27522      9.72938         0.001543      0.053657      0.058614
      1.30360      6.68217     12.61693         0.010459      0.001871     -0.089706
     -0.49126      3.43375     13.30929        -0.023799     -0.014330     -0.147753
      1.29334      0.31040     13.43476         0.017189     -0.000304      0.083113
     -0.49287      5.55010     17.17835         0.001404      0.038645     -0.004966
     -0.47702     10.24079     19.27237         0.001091      0.028028     -0.061479
      3.07460      3.53064      7.44451        -0.018789      0.113230      0.053832
      4.87407      9.57302      8.27580        -0.022598     -0.057657      0.183644
      3.08410      7.27522      9.72938         0.001501      0.053617      0.058596
      4.86623      6.68217     12.61693         0.010437      0.001892     -0.089647
      3.07137      3.43375     13.30929        -0.023730     -0.014240     -0.147657
      4.85597      0.31040     13.43476         0.017175     -0.000308      0.083048
      3.06976      5.55010     17.17835         0.001000      0.038039     -0.004831
      3.08561     10.24079     19.27237         0.001857      0.028076     -0.060209
      3.07328      0.84506      7.50390         0.014004     -0.040324     -0.381357
      1.28786      4.45179     15.35868         0.000187     -0.075505      0.237324
      1.28761      1.87032     16.68593        -0.000535      0.065566      0.026071
      1.30457      8.62088     18.37856        -0.002173     -0.017641      0.029738
      6.63591      0.84506      7.50390         0.014170     -0.040127     -0.381191
      4.85049      4.45179     15.35868         0.000460     -0.075413      0.237111
      4.85024      1.87032     16.68593        -0.000549      0.066109      0.026141
      4.86720      8.62088     18.37856        -0.002469     -0.018056      0.031080
      1.29915      3.11481      9.44964        -0.067682      0.308394      0.169351
     -0.47157     11.11553      9.60388        -0.020192     -0.223686      0.163404
      1.30381      8.84341     10.88198         0.016178     -0.093537     -0.184635
     -0.48364      5.11897     11.16318         0.031978     -0.109044      0.055890
      3.07806      1.31560     11.58194         0.043123      0.211852      0.175278
      4.86178      3.11481      9.44964        -0.067819      0.308482      0.169215
      3.09106     11.11553      9.60388        -0.020257     -0.223763      0.163104
      4.86644      8.84341     10.88198         0.016259     -0.093493     -0.184640
      3.07899      5.11897     11.16318         0.031915     -0.109047      0.055761
      6.64069      1.31560     11.58194         0.042898      0.212015      0.175366
 -----------------------------------------------------------------------------------
    total drift:                               -0.116343      0.007181     -0.165547
```

For CO alone:

```
  FREE ENERGIE OF THE ION-ELECTRON SYSTEM (eV)
  ---------------------------------------------------
  free  energy   TOTEN  =       -16.20059487 eV

  energy  without entropy=      -16.20059487  energy(sigma->0) =      -16.20059487
```

So E = −1446.9150 − (−1430.5823) − (−16.2006) = −0.132 eV, against PET-MAD's −0.198. The largest force on the molecule's atoms is 0.08 eV/Å.

## Result

| Molecule | PET-MAD (eV) | DFT at that geometry, where checked (eV) | Closest contacts (Å) |
| --- | --- | --- | --- |
| CO₂ | −0.33 | −0.17 | O–N 3.07, C–N 3.17 |
| H₂O | −0.24 or lower | −0.27 | H–N 2.44, O–N 3.21 |
| CO | −0.20 | −0.13 | C–N 3.61, O–N 3.62 |
| NH₃ | −0.18 |  | H–N 3.32, N–N 3.53 |
| H₂O, split | 2.59 |  | H–N 1.02, O–N 1.39 |

DFT differs from PET-MAD by +0.17, −0.03 and +0.07 eV. The largest in size, 0.17 eV, is taken as PET-MAD's error bar for the molecules that were checked.

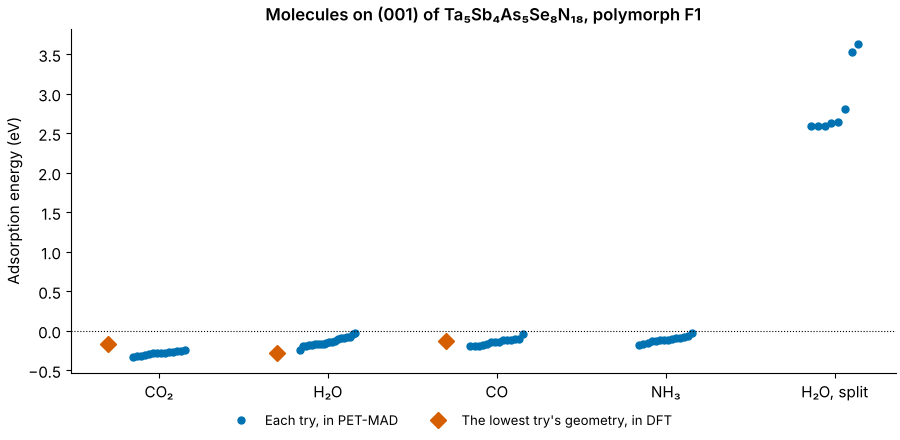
The adsorption energy at the end of each try that counts. Below zero the molecule is bound.

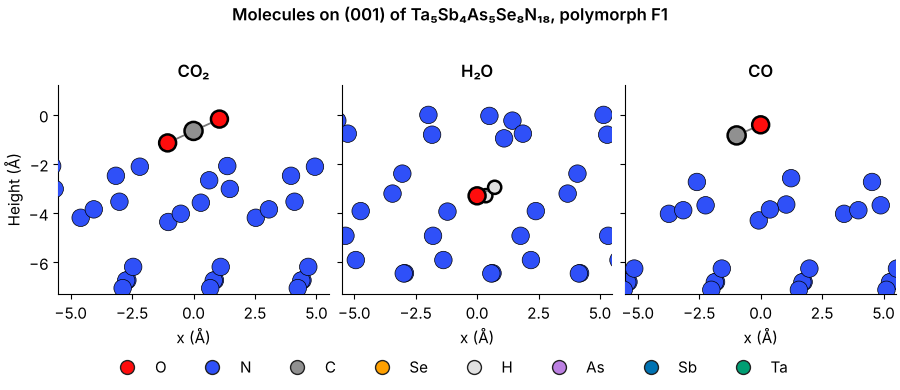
The geometries of the most strongly bound molecules in PET-MAD, seen along y, with a slice of the slab 7.2 Å deep. The molecule's atoms have heavy outlines and are drawn in front, and heights are from the face's outermost atom, which can lie outside the slice.

## Limits

These are static energies at 0 K for one molecule in each cell, with no zero-point energy or entropy. No barrier to splitting was calculated, and a search from random starts can miss the lowest site. Molecules with a spin, such as O₂, were left out, as PET-MAD has none. CO₂ was only started straight, and its lowest try stayed nearly so. Bent and bonded to the face, it might bind far more strongly. The lowest try of H₂O hadn't finished relaxing, so its energy is an upper bound in PET-MAD. Under CO₂ an atom of the face moves 1.0 Å. Under H₂O an atom of the face moves 2.5 Å. Under CO an atom of the face moves 1.5 Å. Under NH₃ an atom of the face moves 1.5 Å. Spin–orbit coupling is left out, though it is strong in Ta.
